# The orderings of KY6AgAuBr21 on framework F2

The nominal charges in KY6AgAuBr21 are K +1, Y +3, Ag +1, Au +1 and Br -1. This lists ways in which its elements can be arranged on one framework, each relaxed, atoms and cell together. These energies come from a learned interatomic potential, not from DFT, and are for static structures at zero pressure.

Framework F2 was taken from state S10. In its cell of 60 atoms, K, Ag and Au share sites, which gives 90 arrangements. With the shared sites taken as alike it has space group P1, and 1 symmetry operations map the cell on itself. Symmetry leaves 90 distinct ones, and all were relaxed. In 75 the atoms left the framework as they relaxed.

The mean cell, in Å and degrees: a 10.920, b 12.217, c 15.789, α 82.4, β 84.0, γ 75.2
Its other atoms, in fractional coordinates:
Y 0.219 0.355 0.128
Y 0.777 0.298 0.525
Y 0.369 0.256 0.891
Y 0.645 0.394 0.763
Y 0.215 0.686 0.475
Y 0.778 0.642 0.849
Y 0.361 0.596 0.228
Y 0.639 0.728 0.093
Y 0.220 0.014 0.803
Y 0.782 0.969 0.186
Y 0.354 0.927 0.563
Y 0.631 0.063 0.426
Br 0.797 0.851 0.783
Br 0.995 0.121 0.883
Br 0.026 0.538 0.787
Br 0.201 0.804 0.862
Br 0.740 0.080 0.574
Br 0.880 0.303 0.677
Br 0.357 0.365 0.269
Br 0.458 0.267 0.048
Br 0.652 0.288 0.380
Br 0.543 0.385 0.610
Br 0.250 0.578 0.082
Br 0.128 0.350 0.972
Br 0.397 0.474 0.830
Br 0.619 0.176 0.827
Br 0.803 0.185 0.128
Br 0.988 0.447 0.208
Br 0.013 0.875 0.109
Br 0.189 0.142 0.191
Br 0.755 0.417 0.907
Br 0.876 0.646 0.007
Br 0.333 0.704 0.617
Br 0.450 0.596 0.387
Br 0.663 0.615 0.706
Br 0.543 0.720 0.939
Br 0.248 0.903 0.415
Br 0.123 0.667 0.318
Br 0.391 0.810 0.165
Br 0.610 0.514 0.162
Br 0.786 0.526 0.470
Br 0.968 0.795 0.528
Br 0.003 0.202 0.440
Br 0.215 0.461 0.546
Br 0.749 0.747 0.240
Br 0.872 0.978 0.343
Br 0.350 0.034 0.944
Br 0.457 0.935 0.713
Br 0.653 0.954 0.045
Br 0.542 0.056 0.270
Br 0.259 0.237 0.746
Br 0.120 0.017 0.646
Br 0.381 0.143 0.492
Br 0.602 0.848 0.490
The shared sites:
1 0.927 0.896 0.924
2 0.068 0.093 0.054
3 0.923 0.233 0.264
4 0.117 0.387 0.373
5 0.988 0.508 0.528
6 0.991 0.669 0.659

Each line gives the elements on the shared sites in that order, the space group before relaxing if it isn't P1, the number of arrangements that symmetry makes the same as this one, the relaxed volume in Å³/atom, and the energy in meV per atom above the lowest state of KY6AgAuBr21 that the search found. 

Ag Au Ag K Au K, ×1, 33.81, +10.5, left the framework
Ag K K Au Ag Au, ×1, 33.65, +5.7, left the framework
K Au K Ag Au Ag, ×1, 33.48, +6.7, left the framework
K Au Ag K Ag Au, ×1, 33.99, +7.3
Au Ag K K Au Ag, ×1, 33.42, +5.3, left the framework
Ag Ag K K Au Au, ×1, 33.42, +4.1
K Au Ag Ag K Au, ×1, 33.76, +10.1, left the framework
Au Au K Ag Ag K, ×1, 33.73, +8.0, left the framework
Au K K Au Ag Ag, ×1, 33.57, +7.1, left the framework
Ag K Au K Au Ag, ×1, 33.49, +9.5, left the framework
Au Ag Ag K K Au, ×1, 33.34, +2.4, left the framework
Ag Ag K Au K Au, ×1, 33.40, +13.8
Ag Au Au Ag K K, ×1, 33.61, +7.6, left the framework
Au K Ag Ag K Au, ×1, 33.58, +4.2, left the framework
Ag K Au Au K Ag, ×1, 33.24, +1.6, left the framework
K Au K Au Ag Ag, ×1, 34.16, +14.5, left the framework
Ag K K Ag Au Au, ×1, 33.39, +0.1
Au K K Ag Au Ag, ×1, 33.37, +1.8, left the framework
Ag Au Ag Au K K, ×1, 33.52, +14.1, left the framework
Au K Ag K Ag Au, ×1, 33.58, +1.3, left the framework
Ag Au Au K Ag K, ×1, 33.79, +7.8, left the framework
Au Ag K Au K Ag, ×1, 33.32, +9.5, left the framework
K Ag Au Ag K Au, ×1, 33.78, +9.6, left the framework
Ag K Au Au Ag K, ×1, 33.30, +8.1, left the framework
K Ag K Au Au Ag, ×1, 33.49, +3.7, left the framework
K Ag Ag Au K Au, ×1, 33.63, +15.0
Au Ag K Au Ag K, ×1, 33.65, +8.9, left the framework
Ag Au Au K K Ag, ×1, 33.68, +7.9, left the framework
Ag Ag Au K Au K, ×1, 33.83, +12.1, left the framework
K Ag Au K Ag Au, ×1, 34.02, +8.2
K K Ag Ag Au Au, ×1, 33.49, +0.6
Au Au K K Ag Ag, ×1, 33.37, +7.2, left the framework
K Ag Ag K Au Au, ×1, 33.80, +5.5
K K Au Ag Ag Au, ×1, 33.77, +7.7
Ag Ag Au Au K K, ×1, 33.37, +8.2, left the framework
Ag Au K Ag K Au, ×1, 33.64, +9.2, left the framework
Ag K Au Ag Au K, ×1, 33.56, +8.3, left the framework
K K Ag Au Ag Au, ×1, 33.45, +10.1
Au Au K Ag K Ag, ×1, 33.48, +8.3, left the framework
Au Ag K Ag Au K, ×1, 33.29, +4.5, left the framework
Ag K Ag Au Au K, ×1, 33.40, +7.4, left the framework
Ag Au K K Ag Au, ×1, 33.66, +7.1, left the framework
Au K K Ag Ag Au, ×1, 33.41, +0.9, left the framework
K Au Au K Ag Ag, ×1, 33.62, +6.9, left the framework
Au K Ag K Au Ag, ×1, 33.56, +5.1, left the framework
Ag Ag Au K K Au, ×1, 33.63, +9.9, left the framework
K Ag Ag Au Au K, ×1, 33.33, +7.0, left the framework
K Au Ag Au K Ag, ×1, 33.46, +14.3, left the framework
Ag Au K Au Ag K, ×1, 33.83, +10.3, left the framework
Au Ag Au K K Ag, ×1, 33.57, +6.3, left the framework
Ag K Ag K Au Au, ×1, 33.57, +3.9
K Ag Au Ag Au K, ×1, 33.62, +7.5, left the framework
K Au Au Ag K Ag, ×1, 33.79, +7.8, left the framework
Au Ag K Ag K Au, ×1, 33.49, +5.0, left the framework
Ag K Ag Au K Au, ×1, 33.52, +13.6, left the framework
Au K Au Ag K Ag, ×1, 33.73, +7.1, left the framework
Ag K Au K Ag Au, ×1, 33.63, +8.1
Au Au Ag K Ag K, ×1, 33.78, +8.1, left the framework
Au K Au K Ag Ag, ×1, 33.55, +7.0, left the framework
Ag K K Au Au Ag, ×1, 33.34, +2.4, left the framework
K Ag Au Au Ag K, ×1, 33.33, +7.5, left the framework
K Au K Ag Ag Au, ×1, 33.81, +8.6
Au Au Ag Ag K K, ×1, 33.76, +8.3, left the framework
Ag K Au Ag K Au, ×1, 33.73, +11.3, left the framework
Au K Ag Au K Ag, ×1, 33.39, +10.6, left the framework
Ag Au K Ag Au K, ×1, 33.77, +7.4, left the framework
K Au Ag K Au Ag, ×1, 33.57, +9.2, left the framework
Au Ag K K Ag Au, ×1, 33.45, +0.9, left the framework
Au Au Ag K K Ag, ×1, 33.68, +7.3, left the framework
Au Ag Ag K Au K, ×1, 33.18, +7.1, left the framework
Au K Au Ag Ag K, ×1, 33.61, +10.5, left the framework
K K Ag Au Au Ag, ×1, 33.31, +6.5, left the framework
K Au Ag Ag Au K, ×1, 33.58, +7.1, left the framework
Ag Au K K Au Ag, ×1, 33.44, +9.8, left the framework
Au K Ag Au Ag K, ×1, 33.30, +13.5, left the framework
K K Au Ag Au Ag, ×1, 33.50, +6.5, left the framework
K Ag K Ag Au Au, ×1, 33.54, +0.9
K Ag Au Au K Ag, ×1, 33.77, +8.1, left the framework
Ag Au Ag K K Au, ×1, 33.66, +8.8, left the framework
K Au Ag Au Ag K, ×1, 33.41, +13.7, left the framework
Au Ag Au Ag K K, ×1, 33.47, +8.0, left the framework
K Ag Au K Au Ag, ×1, 33.44, +9.4, left the framework
K Ag K Au Ag Au, ×1, 33.59, +9.8
K Au Au Ag Ag K, ×1, 33.74, +7.9, left the framework
Au Ag Ag Au K K, ×1, 33.12, +10.9, left the framework
Au Ag Au K Ag K, ×1, 33.45, +7.8, left the framework
Ag Au K Au K Ag, ×1, 33.53, +13.6, left the framework
Ag Ag K Au Au K, ×1, 33.81, +4.7, left the framework
K K Au Au Ag Ag, ×1, 33.71, +12.9, left the framework
Au K Ag Ag Au K, ×1, 33.43, +6.7, left the framework

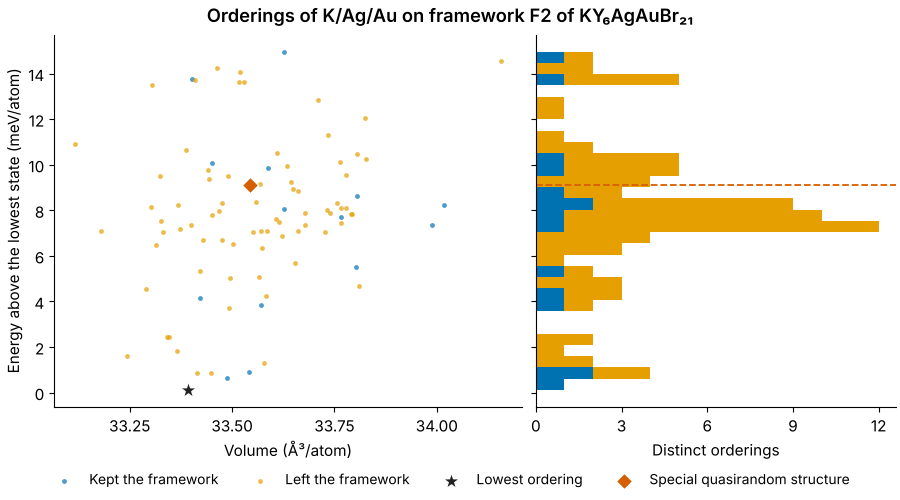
The 90 distinct orderings of K/Ag/Au in the 60-atom cell of framework F2 lie from +0.1 to +15.0 meV/atom once relaxed. The special quasirandom structure lies at +9.1. The mean over all arrangements is +7.8. In 75 the atoms left the framework.
